# Raman spectrum: Cr2SnCl10, polymorph S2

The nominal charges in Cr2SnCl10 are Cr +3, Sn +4 and Cl -1.

## The Raman tensors

A vibration scatters light if it changes the polarisability. The modes are from r²SCAN+rVV10 with a Hubbard U of 3.54 eV on Cr. Each allowed mode was frozen in, by 0.03 Å for the atom that moves most and in both senses, and ε∞ was calculated for both in HSE06, in our DFT code, on a mesh of 2×2×2 k-points. The slope of the polarisability is V/4π times that of ε∞, and was averaged over the symmetry. This took the place of third-order perturbation theory, which was used only without spin.

The log of the vibrations tells of the spins and the U.

Our DFT code returned these values of ε∞, as xx, yy, zz, yz, xz and xy, with the normal coordinate Q in Å √amu:

| cm⁻¹ | Symmetry | Q | At +Q | At −Q |
| --- | --- | --- | --- | --- |
| 21.4 | Bg | 0.6307 | 2.689564 3.115952 3.102520 -0.000132 -0.121370 -0.000073 | 2.689564 3.115952 3.102520 0.000132 -0.121370 0.000073 |
| 22.2 | Ag | 0.9192 | 2.689144 3.116800 3.102867 0.000000 -0.120972 0.000000 | 2.689938 3.114919 3.102099 0.000000 -0.121819 0.000000 |
| 23.0 | Bg | 0.6427 | 2.689578 3.115917 3.102486 0.001378 -0.121366 0.000183 | 2.689578 3.115917 3.102486 -0.001378 -0.121366 -0.000183 |
| 28.0 | Ag | 0.6599 | 2.689235 3.114510 3.103823 0.000000 -0.122136 0.000000 | 2.689816 3.117295 3.101210 0.000000 -0.120628 0.000000 |
| 35.0 | Ag | 0.6297 | 2.689698 3.115923 3.103056 0.000000 -0.121385 0.000000 | 2.689652 3.116089 3.102163 0.000000 -0.121407 0.000000 |
| 35.3 | Bg | 0.8197 | 2.689570 3.115947 3.102558 0.000196 -0.121354 0.000233 | 2.689570 3.115947 3.102558 -0.000196 -0.121354 -0.000233 |
| 37.9 | Bg | 0.8603 | 2.689562 3.115919 3.102514 -0.001196 -0.121370 -0.000406 | 2.689562 3.115920 3.102514 0.001196 -0.121370 0.000406 |
| 39.4 | Ag | 0.6759 | 2.688348 3.117132 3.103198 0.000000 -0.121373 0.000000 | 2.690841 3.114722 3.101854 0.000000 -0.121408 0.000000 |
| 43.2 | Ag | 0.5730 | 2.689789 3.116663 3.102493 0.000000 -0.121237 0.000000 | 2.689544 3.115172 3.102649 0.000000 -0.121522 0.000000 |
| 45.1 | Bg | 0.6281 | 2.689634 3.115987 3.102567 0.000338 -0.121405 -0.000166 | 2.689634 3.115987 3.102567 -0.000338 -0.121405 0.000166 |
| 47.5 | Ag | 0.7237 | 2.689748 3.115896 3.102656 0.000000 -0.121761 0.000000 | 2.689574 3.116146 3.102563 0.000000 -0.120981 0.000000 |
| 49.5 | Bg | 0.7455 | 2.689660 3.115966 3.102622 -0.001018 -0.121378 -0.000932 | 2.689660 3.115966 3.102621 0.001018 -0.121378 0.000932 |
| 54.3 | Bg | 0.8661 | 2.689828 3.115991 3.102713 -0.000392 -0.121493 0.000893 | 2.689828 3.115991 3.102713 0.000392 -0.121493 -0.000893 |
| 58.3 | Bg | 0.7081 | 2.689653 3.115945 3.102597 -0.000944 -0.121357 -0.000278 | 2.689653 3.115945 3.102597 0.000944 -0.121357 0.000278 |
| 74.0 | Bg | 0.9178 | 2.689720 3.116012 3.102628 0.000537 -0.121401 -0.001203 | 2.689720 3.116012 3.102628 -0.000537 -0.121401 0.001203 |
| 78.3 | Ag | 0.8826 | 2.689795 3.116344 3.102097 0.000000 -0.121597 0.000000 | 2.689497 3.115817 3.103316 0.000000 -0.121222 0.000000 |
| 95.3 | Bg | 0.6783 | 2.689743 3.116065 3.102666 0.001918 -0.121349 -0.004474 | 2.689743 3.116065 3.102666 -0.001918 -0.121349 0.004474 |
| 95.3 | Ag | 0.8197 | 2.686679 3.112358 3.109586 0.000000 -0.116974 0.000000 | 2.693004 3.119782 3.095996 0.000000 -0.125747 0.000000 |
| 96.5 | Ag | 0.9304 | 2.692762 3.118232 3.097583 0.000000 -0.125196 0.000000 | 2.686938 3.114088 3.108021 0.000000 -0.117532 0.000000 |
| 99.8 | Bg | 0.5275 | 2.689535 3.116004 3.102588 -0.000123 -0.121407 -0.000096 | 2.689535 3.116005 3.102589 0.000123 -0.121407 0.000096 |
| 100.4 | Bg | 0.6208 | 2.689730 3.116044 3.102622 0.001087 -0.121390 -0.004651 | 2.689730 3.116044 3.102623 -0.001087 -0.121390 0.004651 |
| 102.2 | Ag | 0.6742 | 2.690021 3.118570 3.098875 0.000000 -0.123326 0.000000 | 2.689581 3.113537 3.106346 0.000000 -0.119473 0.000000 |
| 110.6 | Ag | 0.7750 | 2.687449 3.114519 3.105697 0.000000 -0.122977 0.000000 | 2.692350 3.117939 3.099947 0.000000 -0.119685 0.000000 |
| 112.1 | Bg | 0.6101 | 2.689627 3.116164 3.102705 -0.000438 -0.121399 -0.000456 | 2.689627 3.116164 3.102705 0.000438 -0.121399 0.000456 |
| 112.9 | Ag | 0.5366 | 2.689169 3.117037 3.102023 0.000000 -0.121450 0.000000 | 2.690112 3.115043 3.103297 0.000000 -0.121324 0.000000 |
| 114.2 | Bg | 0.6640 | 2.689728 3.116152 3.102725 0.002437 -0.121442 -0.002605 | 2.689728 3.116152 3.102724 -0.002437 -0.121442 0.002605 |
| 116.1 | Ag | 0.5023 | 2.687908 3.115896 3.104450 0.000000 -0.121064 0.000000 | 2.691327 3.116122 3.100790 0.000000 -0.121739 0.000000 |
| 120.0 | Bg | 0.6472 | 2.689963 3.116060 3.102809 0.002007 -0.121368 0.001335 | 2.689963 3.116060 3.102809 -0.002007 -0.121368 -0.001335 |
| 120.2 | Ag | 0.7041 | 2.702362 3.109565 3.100864 0.000000 -0.119708 0.000000 | 2.677666 3.122818 3.104806 0.000000 -0.123042 0.000000 |
| 125.9 | Ag | 0.5729 | 2.689060 3.111538 3.106900 0.000000 -0.126920 0.000000 | 2.690500 3.120656 3.098458 0.000000 -0.115866 0.000000 |
| 125.9 | Bg | 0.6992 | 2.689976 3.116179 3.102786 -0.006548 -0.121344 -0.002283 | 2.689976 3.116179 3.102786 0.006548 -0.121344 0.002283 |
| 127.2 | Bg | 0.6124 | 2.689851 3.116092 3.102754 0.002448 -0.121396 0.001434 | 2.689852 3.116092 3.102754 -0.002448 -0.121396 -0.001434 |
| 135.4 | Ag | 0.6727 | 2.690044 3.115839 3.102945 0.000000 -0.120321 0.000000 | 2.689066 3.116792 3.102484 0.000000 -0.122478 0.000000 |
| 137.2 | Ag | 0.5731 | 2.690279 3.116109 3.102089 0.000000 -0.122450 0.000000 | 2.688886 3.116231 3.103247 0.000000 -0.120343 0.000000 |
| 142.5 | Bg | 0.4315 | 2.689561 3.116025 3.102599 -0.000212 -0.121416 -0.000021 | 2.689561 3.116025 3.102599 0.000212 -0.121416 0.000021 |
| 143.6 | Ag | 0.7511 | 2.688257 3.116858 3.102773 0.000000 -0.121973 0.000000 | 2.691216 3.115492 3.103242 0.000000 -0.121124 0.000000 |
| 146.6 | Bg | 0.5760 | 2.689606 3.116173 3.102736 -0.000068 -0.121442 -0.000975 | 2.689606 3.116173 3.102736 0.000068 -0.121442 0.000975 |
| 161.2 | Bg | 0.7942 | 2.689722 3.116686 3.103206 -0.000114 -0.121521 0.000638 | 2.689722 3.116686 3.103205 0.000114 -0.121521 -0.000638 |
| 161.4 | Bg | 0.7593 | 2.689666 3.116663 3.102954 -0.000197 -0.121472 -0.000092 | 2.689666 3.116663 3.102954 0.000197 -0.121472 0.000092 |
| 162.5 | Ag | 0.8237 | 2.701817 3.106906 3.095075 0.000000 -0.116511 0.000000 | 2.677708 3.126381 3.111349 0.000000 -0.126515 0.000000 |
| 179.1 | Bg | 0.5590 | 2.689637 3.116223 3.102801 -0.000261 -0.121425 0.000506 | 2.689637 3.116223 3.102801 0.000261 -0.121425 -0.000506 |
| 184.7 | Ag | 0.8209 | 2.689193 3.117635 3.104164 0.000000 -0.122779 0.000000 | 2.690831 3.115360 3.102198 0.000000 -0.120116 0.000000 |
| 194.4 | Ag | 0.8929 | 2.688283 3.117908 3.104257 0.000000 -0.121891 0.000000 | 2.691701 3.116160 3.102737 0.000000 -0.121395 0.000000 |
| 197.4 | Bg | 0.8186 | 2.689970 3.116667 3.103285 -0.000038 -0.121424 0.001007 | 2.689970 3.116667 3.103285 0.000038 -0.121424 -0.001007 |
| 207.7 | Bg | 0.9561 | 2.690054 3.117145 3.103890 -0.011416 -0.121735 0.005439 | 2.690054 3.117145 3.103890 0.011416 -0.121735 -0.005439 |
| 207.9 | Ag | 0.9476 | 2.690360 3.129200 3.090312 0.000000 -0.122150 0.000000 | 2.689507 3.105529 3.117156 0.000000 -0.120871 0.000000 |
| 239.7 | Ag | 0.5592 | 2.690892 3.115127 3.102803 0.000000 -0.122146 0.000000 | 2.688171 3.117400 3.102912 0.000000 -0.120798 0.000000 |
| 242.5 | Bg | 0.5941 | 2.689596 3.116484 3.102693 -0.003258 -0.121376 -0.003414 | 2.689597 3.116485 3.102693 0.003258 -0.121376 0.003414 |
| 243.3 | Ag | 0.6250 | 2.686311 3.119069 3.103552 0.000000 -0.116487 0.000000 | 2.693110 3.113203 3.102674 0.000000 -0.126595 0.000000 |
| 247.9 | Bg | 0.5217 | 2.689510 3.116275 3.102675 0.000809 -0.121380 0.001369 | 2.689510 3.116275 3.102675 -0.000809 -0.121380 -0.001369 |
| 252.5 | Bg | 0.6049 | 2.689567 3.116202 3.102997 -0.000043 -0.121502 0.000085 | 2.689567 3.116202 3.102997 0.000043 -0.121502 -0.000085 |
| 254.0 | Ag | 0.6019 | 2.688689 3.116542 3.103080 0.000000 -0.121517 0.000000 | 2.690610 3.116052 3.102410 0.000000 -0.121374 0.000000 |
| 260.2 | Ag | 0.7736 | 2.690758 3.114667 3.103614 0.000000 -0.125203 0.000000 | 2.689741 3.117959 3.103520 0.000000 -0.118314 0.000000 |
| 266.2 | Bg | 0.6621 | 2.689855 3.116627 3.103071 0.001172 -0.121434 0.000281 | 2.689855 3.116627 3.103071 -0.001172 -0.121434 -0.000281 |
| 288.4 | Ag | 0.6377 | 2.672409 3.103217 3.089645 0.000000 -0.122299 0.000000 | 2.707478 3.130587 3.117298 0.000000 -0.120793 0.000000 |
| 289.9 | Bg | 0.5487 | 2.689966 3.116609 3.103260 0.000848 -0.121455 0.001430 | 2.689966 3.116609 3.103260 -0.000848 -0.121455 -0.001430 |
| 290.7 | Ag | 0.6108 | 2.698712 3.123272 3.110900 0.000000 -0.121261 0.000000 | 2.681072 3.110776 3.096261 0.000000 -0.122002 0.000000 |
| 293.0 | Ag | 0.5937 | 2.699801 3.123046 3.109321 0.000000 -0.121450 0.000000 | 2.680035 3.110655 3.098494 0.000000 -0.121765 0.000000 |
| 303.5 | Bg | 0.8268 | 2.688972 3.114566 3.101185 -0.000102 -0.121149 -0.001046 | 2.688972 3.114565 3.101185 0.000102 -0.121149 0.001046 |
| 305.5 | Ag | 0.6880 | 2.689689 3.115324 3.102482 0.000000 -0.121048 0.000000 | 2.688935 3.114592 3.100787 0.000000 -0.121276 0.000000 |
| 305.8 | Bg | 0.7977 | 2.689273 3.114708 3.101217 -0.000442 -0.121192 -0.000513 | 2.689273 3.114708 3.101217 0.000442 -0.121192 0.000513 |
| 324.8 | Ag | 0.5931 | 2.691131 3.115008 3.102534 0.000000 -0.120893 0.000000 | 2.688096 3.116096 3.102643 0.000000 -0.122047 0.000000 |
| 335.2 | Bg | 0.6821 | 2.689795 3.116362 3.103063 0.000477 -0.121566 -0.000365 | 2.689795 3.116362 3.103063 -0.000477 -0.121566 0.000365 |
| 344.3 | Bg | 0.7993 | 2.689776 3.116447 3.103486 0.002949 -0.121427 -0.009198 | 2.689776 3.116447 3.103486 -0.002949 -0.121427 0.009198 |
| 345.2 | Ag | 0.7476 | 2.694955 3.121848 3.094736 0.000000 -0.128848 0.000000 | 2.684700 3.111684 3.111113 0.000000 -0.114283 0.000000 |
| 356.3 | Ag | 0.5770 | 2.715219 3.134142 3.123371 0.000000 -0.119569 0.000000 | 2.665235 3.098695 3.082904 0.000000 -0.123106 0.000000 |
| 356.9 | Bg | 0.6286 | 2.690403 3.116397 3.103086 -0.000819 -0.121306 0.001259 | 2.690403 3.116397 3.103085 0.000819 -0.121306 -0.001259 |
| 357.8 | Bg | 0.7697 | 2.690392 3.116950 3.103572 0.000063 -0.121581 -0.000503 | 2.690392 3.116951 3.103573 -0.000063 -0.121581 0.000503 |
| 361.7 | Ag | 0.6757 | 2.688550 3.117054 3.101918 0.000000 -0.120833 0.000000 | 2.691500 3.117358 3.105672 0.000000 -0.122808 0.000000 |
| 366.6 | Bg | 0.5786 | 2.689814 3.116751 3.103698 0.000460 -0.121484 0.000165 | 2.689814 3.116751 3.103698 -0.000460 -0.121484 -0.000165 |
| 369.1 | Ag | 0.7548 | 2.691479 3.117197 3.103075 0.000000 -0.122455 0.000000 | 2.688565 3.120013 3.105880 0.000000 -0.120907 0.000000 |
| 369.4 | Bg | 0.7214 | 2.690157 3.117569 3.103998 0.002070 -0.121657 0.000188 | 2.690157 3.117569 3.103998 -0.002070 -0.121657 -0.000188 |
| 384.8 | Ag | 0.5682 | 2.682995 3.112770 3.102441 0.000000 -0.124408 0.000000 | 2.696456 3.119633 3.102963 0.000000 -0.118230 0.000000 |
| 388.8 | Ag | 0.6409 | 2.671958 3.120487 3.096447 0.000000 -0.119081 0.000000 | 2.708350 3.111561 3.109156 0.000000 -0.123759 0.000000 |
| 389.3 | Bg | 0.5809 | 2.689700 3.116156 3.102703 -0.006613 -0.121348 -0.002606 | 2.689700 3.116156 3.102704 0.006613 -0.121348 0.002606 |
| 397.0 | Ag | 0.5485 | 2.703092 3.116221 3.099405 0.000000 -0.113516 0.000000 | 2.677238 3.115846 3.106163 0.000000 -0.129145 0.000000 |
| 397.7 | Bg | 0.4557 | 2.690100 3.115945 3.102633 -0.001357 -0.121279 -0.001667 | 2.690100 3.115945 3.102633 0.001357 -0.121279 0.001667 |
| 401.6 | Bg | 0.5275 | 2.689788 3.116088 3.102844 -0.001107 -0.121521 -0.001815 | 2.689788 3.116088 3.102844 0.001107 -0.121521 0.001815 |

So the Raman tensors, in Å²/√amu, are as follows, with one for each partner of a degenerate mode.

| cm⁻¹ | Symmetry | xx | yy | zz | yz | xz | xy |
| --- | --- | --- | --- | --- | --- | --- | --- |
| 21.4 | Bg | 0.000 | 0.000 | 0.000 | -0.024 | 0.000 | -0.014 |
| 22.2 | Ag | -0.050 | 0.120 | 0.049 | 0.000 | 0.054 | 0.000 |
| 23.0 | Bg | 0.000 | 0.000 | 0.000 | 0.250 | 0.000 | 0.033 |
| 28.0 | Ag | -0.051 | -0.247 | 0.231 | 0.000 | -0.133 | 0.000 |
| 35.0 | Ag | 0.004 | -0.015 | 0.083 | 0.000 | 0.002 | 0.000 |
| 35.3 | Bg | 0.000 | 0.000 | 0.000 | 0.028 | 0.000 | 0.033 |
| 37.9 | Bg | 0.000 | 0.000 | 0.000 | -0.162 | 0.000 | -0.055 |
| 39.4 | Ag | -0.215 | 0.208 | 0.116 | 0.000 | 0.003 | 0.000 |
| 43.2 | Ag | 0.025 | 0.152 | -0.016 | 0.000 | 0.029 | 0.000 |
| 45.1 | Bg | 0.000 | 0.000 | 0.000 | 0.063 | 0.000 | -0.031 |
| 47.5 | Ag | 0.014 | -0.020 | 0.008 | 0.000 | -0.063 | 0.000 |
| 49.5 | Bg | 0.000 | 0.000 | 0.000 | -0.160 | 0.000 | -0.146 |
| 54.3 | Bg | 0.000 | 0.000 | 0.000 | -0.053 | 0.000 | 0.120 |
| 58.3 | Bg | 0.000 | 0.000 | 0.000 | -0.156 | 0.000 | -0.046 |
| 74.0 | Bg | 0.000 | 0.000 | 0.000 | 0.068 | 0.000 | -0.153 |
| 78.3 | Ag | 0.020 | 0.035 | -0.081 | 0.000 | -0.025 | 0.000 |
| 95.3 | Bg | 0.000 | 0.000 | 0.000 | 0.330 | 0.000 | -0.771 |
| 95.3 | Ag | -0.451 | -0.529 | 0.968 | 0.000 | 0.625 | 0.000 |
| 96.5 | Ag | 0.366 | 0.260 | -0.655 | 0.000 | -0.481 | 0.000 |
| 99.8 | Bg | 0.000 | 0.000 | 0.000 | -0.027 | 0.000 | -0.021 |
| 100.4 | Bg | 0.000 | 0.000 | 0.000 | 0.205 | 0.000 | -0.875 |
| 102.2 | Ag | 0.038 | 0.436 | -0.647 | 0.000 | -0.334 | 0.000 |
| 110.6 | Ag | -0.369 | -0.258 | 0.433 | 0.000 | -0.248 | 0.000 |
| 112.1 | Bg | 0.000 | 0.000 | 0.000 | -0.084 | 0.000 | -0.087 |
| 112.9 | Ag | -0.103 | 0.217 | -0.139 | 0.000 | -0.014 | 0.000 |
| 114.2 | Bg | 0.000 | 0.000 | 0.000 | 0.429 | 0.000 | -0.458 |
| 116.1 | Ag | -0.398 | -0.026 | 0.426 | 0.000 | 0.078 | 0.000 |
| 120.0 | Bg | 0.000 | 0.000 | 0.000 | 0.362 | 0.000 | 0.241 |
| 120.2 | Ag | 2.049 | -1.099 | -0.327 | 0.000 | 0.277 | 0.000 |
| 125.9 | Ag | -0.147 | -0.930 | 0.861 | 0.000 | -1.127 | 0.000 |
| 125.9 | Bg | 0.000 | 0.000 | 0.000 | -1.094 | 0.000 | -0.381 |
| 127.2 | Bg | 0.000 | 0.000 | 0.000 | 0.467 | 0.000 | 0.274 |
| 135.4 | Ag | 0.085 | -0.083 | 0.040 | 0.000 | 0.187 | 0.000 |
| 137.2 | Ag | 0.142 | -0.012 | -0.118 | 0.000 | -0.215 | 0.000 |
| 142.5 | Bg | 0.000 | 0.000 | 0.000 | -0.057 | 0.000 | -0.006 |
| 143.6 | Ag | -0.230 | 0.106 | -0.036 | 0.000 | -0.066 | 0.000 |
| 146.6 | Bg | 0.000 | 0.000 | 0.000 | -0.014 | 0.000 | -0.198 |
| 161.2 | Bg | 0.000 | 0.000 | 0.000 | -0.017 | 0.000 | 0.094 |
| 161.4 | Bg | 0.000 | 0.000 | 0.000 | -0.030 | 0.000 | -0.014 |
| 162.5 | Ag | 1.710 | -1.381 | -1.154 | 0.000 | 0.709 | 0.000 |
| 179.1 | Bg | 0.000 | 0.000 | 0.000 | -0.055 | 0.000 | 0.106 |
| 184.7 | Ag | -0.117 | 0.162 | 0.140 | 0.000 | -0.189 | 0.000 |
| 194.4 | Ag | -0.224 | 0.114 | 0.099 | 0.000 | -0.032 | 0.000 |
| 197.4 | Bg | 0.000 | 0.000 | 0.000 | -0.005 | 0.000 | 0.144 |
| 207.7 | Bg | 0.000 | 0.000 | 0.000 | -1.395 | 0.000 | 0.665 |
| 207.9 | Ag | 0.053 | 1.459 | -1.655 | 0.000 | -0.079 | 0.000 |
| 239.7 | Ag | 0.284 | -0.237 | -0.011 | 0.000 | -0.141 | 0.000 |
| 242.5 | Bg | 0.000 | 0.000 | 0.000 | -0.641 | 0.000 | -0.671 |
| 243.3 | Ag | -0.635 | 0.548 | 0.082 | 0.000 | 0.945 | 0.000 |
| 247.9 | Bg | 0.000 | 0.000 | 0.000 | 0.181 | 0.000 | 0.307 |
| 252.5 | Bg | 0.000 | 0.000 | 0.000 | -0.008 | 0.000 | 0.016 |
| 254.0 | Ag | -0.186 | 0.048 | 0.065 | 0.000 | -0.014 | 0.000 |
| 260.2 | Ag | 0.077 | -0.249 | 0.007 | 0.000 | -0.520 | 0.000 |
| 266.2 | Bg | 0.000 | 0.000 | 0.000 | 0.207 | 0.000 | 0.050 |
| 288.4 | Ag | -3.212 | -2.507 | -2.533 | 0.000 | -0.138 | 0.000 |
| 289.9 | Bg | 0.000 | 0.000 | 0.000 | 0.181 | 0.000 | 0.304 |
| 290.7 | Ag | 1.687 | 1.195 | 1.400 | 0.000 | 0.071 | 0.000 |
| 293.0 | Ag | 1.944 | 1.219 | 1.065 | 0.000 | 0.031 | 0.000 |
| 303.5 | Bg | 0.000 | 0.000 | 0.000 | -0.014 | 0.000 | -0.148 |
| 305.5 | Ag | 0.064 | 0.062 | 0.144 | 0.000 | 0.019 | 0.000 |
| 305.8 | Bg | 0.000 | 0.000 | 0.000 | -0.065 | 0.000 | -0.075 |
| 324.8 | Ag | 0.299 | -0.107 | -0.011 | 0.000 | 0.114 | 0.000 |
| 335.2 | Bg | 0.000 | 0.000 | 0.000 | 0.082 | 0.000 | -0.063 |
| 344.3 | Bg | 0.000 | 0.000 | 0.000 | 0.431 | 0.000 | -1.344 |
| 345.2 | Ag | 0.801 | 0.794 | -1.280 | 0.000 | -1.138 | 0.000 |
| 356.3 | Ag | 5.060 | 3.589 | 4.097 | 0.000 | 0.358 | 0.000 |
| 356.9 | Bg | 0.000 | 0.000 | 0.000 | -0.152 | 0.000 | 0.234 |
| 357.8 | Bg | 0.000 | 0.000 | 0.000 | 0.010 | 0.000 | -0.076 |
| 361.7 | Ag | -0.255 | -0.026 | -0.324 | 0.000 | 0.171 | 0.000 |
| 366.6 | Bg | 0.000 | 0.000 | 0.000 | 0.093 | 0.000 | 0.033 |
| 369.1 | Ag | 0.225 | -0.218 | -0.217 | 0.000 | -0.120 | 0.000 |
| 369.4 | Bg | 0.000 | 0.000 | 0.000 | 0.335 | 0.000 | 0.030 |
| 384.8 | Ag | -1.384 | -0.705 | -0.054 | 0.000 | -0.635 | 0.000 |
| 388.8 | Ag | -3.316 | 0.813 | -1.158 | 0.000 | 0.426 | 0.000 |
| 389.3 | Bg | 0.000 | 0.000 | 0.000 | -1.330 | 0.000 | -0.524 |
| 397.0 | Ag | 2.753 | 0.040 | -0.720 | 0.000 | 1.664 | 0.000 |
| 397.7 | Bg | 0.000 | 0.000 | 0.000 | -0.348 | 0.000 | -0.427 |
| 401.6 | Bg | 0.000 | 0.000 | 0.000 | -0.245 | 0.000 | -0.402 |

## The lines of a powder

A powder sees only a tensor's mean a and its anisotropy γ, summed in squares over any partners. The activity, here for each primitive cell, is 45a² + 7γ², and the depolarisation ratio is 3γ²/(45a² + 4γ²), which is 0.75 unless the mode keeps the whole symmetry. For the strongest line, at 356 cm⁻¹ (Ag), a² = 18.0496 and γ² = 2.0607 Å⁴/amu, so 45a² + 7γ² = 826.66. A line's area is the activity times (ν₀ − ν)⁴ (n + 1)/ν, where ν₀ is the laser's 18,797 cm⁻¹ and n is the mode's occupation, here 0.221 at 300 K. As the share of the light that is sent straight back, this line's is 130 × 10⁻⁹ per cm and steradian.

| cm⁻¹ | Symmetry | a² | γ² | Activity (Å⁴/amu) | Depolarisation | Area (strongest = 100) | Kinetic energy and motion |
| --- | --- | --- | --- | --- | --- | --- | --- |
| 21.4 | Bg | 0 | 0.0023 | 0.0164 | 0.75 | 0.3 | Cl 83%, Sn 17% |
| 22.2 | Ag | 0.0015 | 0.0306 | 0.283 | 0.48 | 4.8 | Cl 56%, Sn 44% |
| 23.0 | Bg | 0 | 0.192 | 1.34 | 0.75 | 21.2 | Cl 68%, Sn 32% |
| 28.0 | Ag | 0.0005 | 0.227 | 1.61 | 0.73 | 17.4 | Cl 59%, Sn 41% |
| 35.0 | Ag | 0.0006 | 0.0081 | 0.0825 | 0.42 | 0.6 | Cl 98% |
| 35.3 | Bg | 0 | 0.0056 | 0.0395 | 0.75 | 0.3 | Cl 66%, Sn 31% |
| 37.9 | Bg | 0 | 0.0882 | 0.618 | 0.75 | 3.7 | Cl 60%, Sn 37% |
| 39.4 | Ag | 0.0013 | 0.149 | 1.10 | 0.68 | 6.1 | Cl 65%, Sn 35% |
| 43.2 | Ag | 0.0029 | 0.0255 | 0.308 | 0.33 | 1.4 | Cl 88% |
| 45.1 | Bg | 0 | 0.0147 | 0.103 | 0.75 | 0.4 | Cl 90% |
| 47.5 | Ag | 0 | 0.0129 | 0.0903 | 0.75 | 0.4 | Cl 82%, Sn 18% |
| 49.5 | Bg | 0 | 0.140 | 0.982 | 0.75 | 3.5 | Cl 79%, Sn 15% |
| 54.3 | Bg | 0 | 0.0519 | 0.363 | 0.75 | 1.1 | Cl 81% |
| 58.3 | Bg | 0 | 0.0791 | 0.554 | 0.75 | 1.5 | Cl 77%, Cr 20% |
| 74.0 | Bg | 0 | 0.0843 | 0.590 | 0.75 | 1.0 | Cl 61%, Cr 38% |
| 78.3 | Ag | 0.0001 | 0.0137 | 0.0991 | 0.71 | 0.2 | Cl 74%, Cr 26% |
| 95.3 | Bg | 0 | 2.11 | 14.8 | 0.75 | 15.8 | Cl 99% |
| 95.3 | Ag | 0 | 3.30 | 23.1 | 0.75 | 24.7 | Cl 87% |
| 96.5 | Ag | 0.0001 | 1.64 | 11.5 | 0.75 | 12.0 | Cl 82%, Cr 17% |
| 99.8 | Bg | 0 | 0.0036 | 0.0251 | 0.75 | 0.0 | Cl 78%, Cr 22% |
| 100.4 | Bg | 0 | 2.42 | 17.0 | 0.75 | 16.5 | Cl 99% |
| 102.2 | Ag | 0.0033 | 1.23 | 8.79 | 0.73 | 8.3 | Cl 98% |
| 110.6 | Ag | 0.0042 | 0.752 | 5.45 | 0.71 | 4.5 | Cl 79%, Sn 21% |
| 112.1 | Bg | 0 | 0.0440 | 0.308 | 0.75 | 0.2 | Cl 93% |
| 112.9 | Ag | 0.0001 | 0.116 | 0.812 | 0.75 | 0.6 | Cl 94% |
| 114.2 | Bg | 0 | 1.18 | 8.27 | 0.75 | 6.4 | Cl 100% |
| 116.1 | Ag | 0 | 0.528 | 3.70 | 0.75 | 2.8 | Cl 97% |
| 120.0 | Bg | 0 | 0.568 | 3.97 | 0.75 | 2.8 | Cl 76%, Sn 23% |
| 120.2 | Ag | 0.0430 | 8.31 | 60.1 | 0.71 | 42.4 | Cl 79%, Sn 20% |
| 125.9 | Ag | 0.0052 | 6.23 | 43.8 | 0.74 | 28.5 | Cl 82%, Sn 18% |
| 125.9 | Bg | 0 | 4.03 | 28.2 | 0.75 | 18.3 | Cl 77%, Sn 23% |
| 127.2 | Bg | 0 | 0.879 | 6.15 | 0.75 | 3.9 | Cl 80%, Sn 20% |
| 135.4 | Ag | 0.0002 | 0.128 | 0.904 | 0.74 | 0.5 | Cl 81%, Cr 19% |
| 137.2 | Ag | 0 | 0.190 | 1.33 | 0.75 | 0.7 | Cl 85% |
| 142.5 | Bg | 0 | 0.0100 | 0.0699 | 0.75 | 0.0 | Cl 98% |
| 143.6 | Ag | 0.0029 | 0.0986 | 0.819 | 0.57 | 0.4 | Cl 66%, Cr 34% |
| 146.6 | Bg | 0 | 0.118 | 0.825 | 0.75 | 0.4 | Cl 83%, Cr 17% |
| 161.2 | Bg | 0 | 0.0273 | 0.191 | 0.75 | 0.1 | Cl 50%, Cr 50% |
| 161.4 | Bg | 0 | 0.0034 | 0.0235 | 0.75 | 0.0 | Cl 76%, Cr 24% |
| 162.5 | Ag | 0.0757 | 10.4 | 76.3 | 0.69 | 31.9 | Cl 100% |
| 179.1 | Bg | 0 | 0.0425 | 0.297 | 0.75 | 0.1 | Cl 86% |
| 184.7 | Ag | 0.0038 | 0.180 | 1.43 | 0.61 | 0.5 | Cl 88% |
| 194.4 | Ag | 0 | 0.113 | 0.788 | 0.75 | 0.2 | Cl 71%, Cr 29% |
| 197.4 | Bg | 0 | 0.0620 | 0.434 | 0.75 | 0.1 | Cl 71%, Cr 29% |
| 207.7 | Bg | 0 | 7.16 | 50.1 | 0.75 | 13.9 | Cl 61%, Cr 39% |
| 207.9 | Ag | 0.0023 | 7.31 | 51.3 | 0.75 | 14.2 | Cl 61%, Cr 39% |
| 239.7 | Ag | 0.0001 | 0.265 | 1.86 | 0.75 | 0.4 | Cl 100%; stretches Cr–Cl |
| 242.5 | Bg | 0 | 2.58 | 18.1 | 0.75 | 3.9 | Cl 98%; stretches Cr–Cl |
| 243.3 | Ag | 0 | 3.74 | 26.2 | 0.75 | 5.7 | Cl 98%; stretches Cr–Cl |
| 247.9 | Bg | 0 | 0.380 | 2.66 | 0.75 | 0.6 | Cl 99%; stretches Cr–Cl |
| 252.5 | Bg | 0 | 0.0010 | 0.0071 | 0.75 | 0.0 | Cl 99%; stretches Cr–Cl |
| 254.0 | Ag | 0.0006 | 0.0597 | 0.445 | 0.67 | 0.1 | Cl 99%; stretches Cr–Cl |
| 260.2 | Ag | 0.0030 | 0.899 | 6.43 | 0.72 | 1.2 | Cl 100%; stretches Cr–Cl |
| 266.2 | Bg | 0 | 0.136 | 0.950 | 0.75 | 0.2 | Cl 98%; stretches Cr–Cl |
| 288.4 | Ag | 7.57 | 0.537 | 344 | 0.00 | 57.1 | Cl 100%; stretches Cr–Cl |
| 289.9 | Bg | 0 | 0.376 | 2.63 | 0.75 | 0.4 | Cl 100%; stretches Cr–Cl |
| 290.7 | Ag | 2.04 | 0.198 | 93.1 | 0.01 | 15.2 | Cl 100%; stretches Cr–Cl |
| 293.0 | Ag | 1.99 | 0.665 | 94.1 | 0.02 | 15.2 | Cl 100%; stretches Cr–Cl |
| 303.5 | Bg | 0 | 0.0662 | 0.463 | 0.75 | 0.1 | Cl 53%, Cr 47%; stretches Cr–Cl |
| 305.5 | Ag | 0.0081 | 0.0077 | 0.418 | 0.06 | 0.1 | Cr 54%, Cl 46%; stretches Cr–Cl |
| 305.8 | Bg | 0 | 0.0295 | 0.207 | 0.75 | 0.0 | Cr 54%, Cl 46%; stretches Cr–Cl |
| 324.8 | Ag | 0.0036 | 0.174 | 1.38 | 0.61 | 0.2 | Cr 53%, Cl 47%; stretches Cr–Cl |
| 335.2 | Bg | 0 | 0.0317 | 0.222 | 0.75 | 0.0 | Cr 55%, Cl 45%; stretches Cr–Cl |
| 344.3 | Bg | 0 | 5.98 | 41.8 | 0.75 | 5.3 | Cr 58%, Cl 42%; stretches Cr–Cl |
| 345.2 | Ag | 0.0111 | 8.20 | 57.9 | 0.74 | 7.3 | Cr 58%, Cl 42%; stretches Cr–Cl |
| 356.3 | Ag | 18.0 | 2.06 | 827 | 0.01 | 100.0 | Cl 99%; stretches Sn–Cl |
| 356.9 | Bg | 0 | 0.234 | 1.64 | 0.75 | 0.2 | Cl 95%; stretches Sn–Cl |
| 357.8 | Bg | 0 | 0.0178 | 0.124 | 0.75 | 0.0 | Cr 56%, Cl 43%; stretches Cr–Cl |
| 361.7 | Ag | 0.0408 | 0.160 | 2.96 | 0.19 | 0.4 | Cr 60%, Cl 39%; stretches Cr–Cl |
| 366.6 | Bg | 0 | 0.0292 | 0.204 | 0.75 | 0.0 | Cr 59%, Cl 40%; stretches Cr–Cl |
| 369.1 | Ag | 0.0049 | 0.239 | 1.89 | 0.61 | 0.2 | Cr 60%, Cl 39%; stretches Cr–Cl |
| 369.4 | Bg | 0 | 0.340 | 2.38 | 0.75 | 0.3 | Cr 63%, Cl 37%; stretches Cr–Cl |
| 384.8 | Ag | 0.510 | 2.54 | 40.7 | 0.23 | 4.4 | Cl 73%, Sn 25%; stretches Sn–Cl |
| 388.8 | Ag | 1.49 | 13.3 | 160 | 0.33 | 17.1 | Cl 74%, Sn 26%; stretches Sn–Cl |
| 389.3 | Bg | 0 | 6.13 | 42.9 | 0.75 | 4.6 | Cl 71%, Sn 28%; stretches Sn–Cl |
| 397.0 | Ag | 0.478 | 18.3 | 150 | 0.58 | 15.5 | Cl 73%, Sn 26%; stretches Sn–Cl |
| 397.7 | Bg | 0 | 0.911 | 6.38 | 0.75 | 0.7 | Cl 73%, Sn 26%; stretches Sn–Cl |
| 401.6 | Bg | 0 | 0.665 | 4.66 | 0.75 | 0.5 | Cl 71%, Sn 28%; stretches Sn–Cl |

The Raman tensors are static ones, which hold for a laser well below the crystal's electronic transitions. On its k-mesh, r²SCAN+rVV10+U gives 2.94 eV for both the gap and the smallest direct gap. The HSE06 run for the field gives a gap of 4.00 eV on its own mesh. The laser's 2.33 eV is 0.61 eV below the smallest calculated gap, where the approach to resonance can already strengthen some lines more than others.

These gaps are only a guide to where absorption starts, since semilocal functionals tend to make gaps too small, a k-mesh can miss the band edges, and excitons are left out. The modes' frequencies and symmetries don't depend on the laser, but the strengths are those of scattering far from resonance, and a spectrum measured with this laser may have different ones.

A band gap doesn't give the energies of any transitions within the d shell of Cr, which can lie below it. One near the laser's energy could change the lines' strengths.

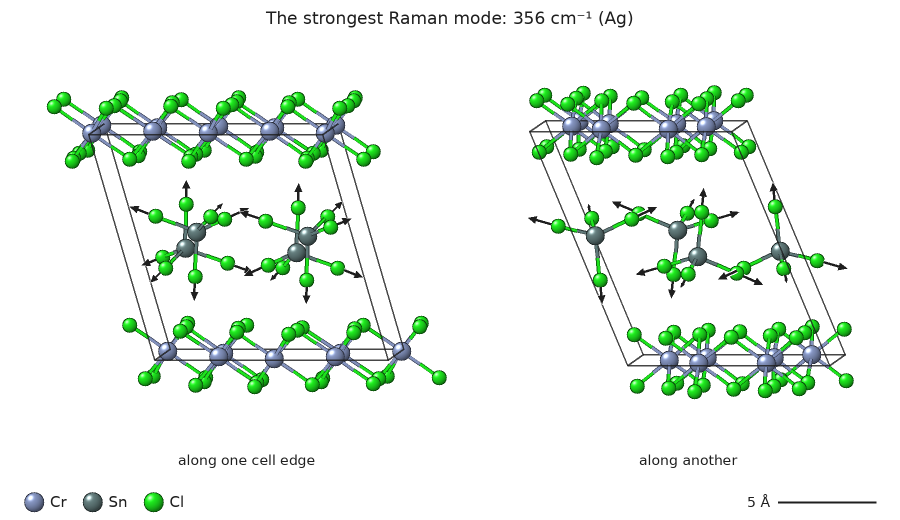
The strongest Raman mode of polymorph S2 of Cr2SnCl10, at 356 cm⁻¹ (Ag). Its kinetic energy and motion: Cl 99%; stretches Sn–Cl. The arrows give the atoms' displacements, much enlarged and seen along two edges of the cell. Those under 15% of the largest are left out.

With each line a Lorentzian of 6 cm⁻¹, an assumed width, the spectrum's peaks are as follows, in % of the tallest.

| cm⁻¹ | Height |
| --- | --- |
| 23 | 30.8 |
| 27 | 25.5 |
| 39 | 12.9 |
| 49 | 6.6 |
| 75 | 3.3 |
| 96 | 58.0 |
| 120 | 59.6 |
| 126 | 61.2 |
| 162 | 32.5 |
| 184 | 2.1 |
| 208 | 28.3 |
| 243 | 10.4 |
| 260 | 2.8 |
| 289 | 71.5 |
| 345 | 19.3 |
| 356 | 100.0 |
| 389 | 25.7 |
| 397 | 19.5 |

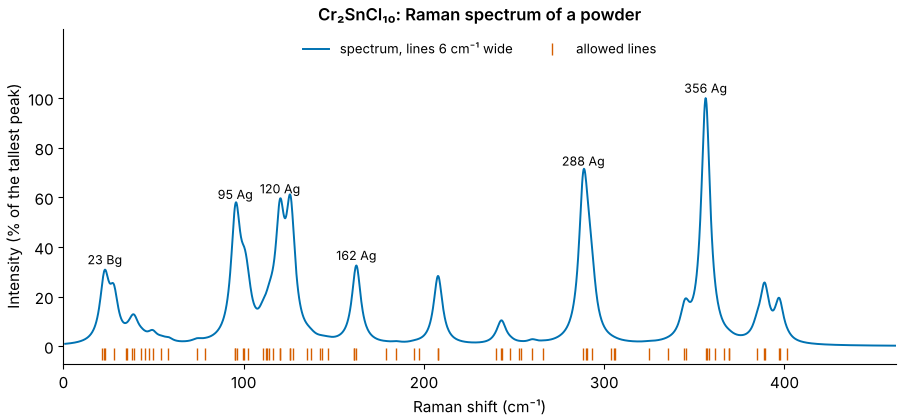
The Stokes Raman spectrum of a powder of polymorph S2 of Cr2SnCl10, for a laser at 532 nm and 300 K, with resonance left out, with an assumed width of 6 cm⁻¹. The ticks mark every real line that symmetry allows.

## Error bars

Strong modes were repeated from a mesh of 3×2×2, which returned:

| cm⁻¹ | Symmetry | Q | At +Q | At −Q |
| --- | --- | --- | --- | --- |
| 356.3 | Ag | 0.5770 | 2.715445 3.136614 3.123423 0.000000 -0.119425 0.000000 | 2.665417 3.101076 3.082950 0.000000 -0.122976 0.000000 |
| 120.2 | Ag | 0.7041 | 2.702571 3.111980 3.100916 0.000000 -0.119571 0.000000 | 2.677863 3.125255 3.104853 0.000000 -0.122907 0.000000 |

For the mode at 356 cm⁻¹ (Ag), the tensor above, which is averaged over the symmetry, has a summed square of 55.52 Å⁴/amu. Times (8πQ/V)², with V = 1467.99 Å³, that is 0.005417 for the change in ε∞. The repeat gives 0.005429, which differs by 1%, rounded up. For the mode at 120 cm⁻¹ (Ag), the tensor above, which is averaged over the symmetry, has a summed square of 5.666 Å⁴/amu. Times (8πQ/V)², with V = 1467.99 Å³, that is 0.0008233 for the change in ε∞. The repeat gives 0.0008245, which differs by 1%, rounded up. The areas are uncertain by about as much.

The error bars are numerical, and rounded up. They leave out the functional's own error, which is usually the larger, and all effects of temperature.

```
Our DFT code, HSE06 with spin, ε∞ of a frozen mode: 52 atoms (C2/c at rest), 2×2×2 k-points, 500 eV, 7.3 min (median of 156 runs) on one NVIDIA GB200 GPU
Our DFT code, HSE06 with spin, ε∞ of a frozen mode, from a finer mesh: 52 atoms (C2/c at rest), 3×2×2 k-points, 500 eV, 10.1 min (median of 4 runs) on one NVIDIA GB200 GPU
```

## Limits

The polarisability is the static one. Widths are assumed, and overtones and longitudinal lines are left out.
